# Inelastic neutron scattering: SrCoCu3O4, polymorph S60

The nominal charges in SrCoCu3O4 are Sr +2, Co +3, Cu +1 and O -2.

The phonons here are calculated in the learned interatomic potential that was used for the structure search.

A neutron that creates a phonon loses that phonon's energy, so the scattering at each momentum transfer Q maps the spectrum. For one mode of angular frequency ω and eigenvector e, the strength is |Σ b·exp(−Q·U·Q/2)·(Q·e)/√m|²·(n + 1)·ħ/(2ω). Σ runs over the primitive cell's N atoms, b is the natural element's coherent scattering length in pymatgen's table, U the atom's mean square displacement, m its mass and n the mode's occupation. The dynamical matrix is taken at Q with the atoms' positions in its phases, so e already holds the phase factor through which the atoms interfere. S(Q, E) is the sum of the strengths in an energy bin, averaged over the directions of Q, and divided by N and by the bin's width. Modes under 0.1 THz are left out.

## Polymorph S60

The phonons are the learned potential's, from a supercell of 2916 atoms. In each of 40 shells of Q, 0.25 1/Å thick, 100 vectors were drawn at random. The table gives S(Q, E) in thousandths of fm² per meV and atom, averaged over ranges of Q in 1/Å. Empty rows are skipped. Below the optical modes the scattering comes from few of the vectors, and is the least sure. Warming fills the low modes, but its thermal factor also weakens every one-phonon line, so the warm spectrum can lie under the cold one at high energies.

| Energy (meV) | 20 K, Q 0 to 2 | 20 K, Q 2 to 4 | 20 K, Q 4 to 6 | 20 K, Q 6 to 8 | 20 K, Q 8 to 10 | 300 K, Q 2 to 10 |
| --- | --- | --- | --- | --- | --- | --- |
| 0.0 to 2.3 | 0.4 | 7.2 | 28.9 | 54.0 | 85.0 | 276.0 |
| 2.3 to 4.5 | 1.3 | 20.0 | 52.2 | 99.7 | 129.2 | 313.5 |
| 4.5 to 6.8 | 2.8 | 39.7 | 114.5 | 195.1 | 276.9 | 455.8 |
| 6.8 to 9.0 | 3.2 | 46.1 | 122.1 | 206.6 | 287.6 | 371.5 |
| 9.0 to 11.3 | 2.7 | 32.1 | 87.7 | 151.9 | 234.0 | 228.4 |
| 11.3 to 13.5 | 4.2 | 41.1 | 110.0 | 209.0 | 294.6 | 244.7 |
| 13.5 to 15.8 | 7.5 | 50.7 | 133.6 | 249.9 | 365.2 | 265.1 |
| 15.8 to 18.0 | 2.5 | 22.8 | 56.8 | 102.4 | 153.1 | 106.1 |
| 18.0 to 20.3 | 2.0 | 14.5 | 35.7 | 75.8 | 109.0 | 68.1 |
| 20.3 to 22.5 | 2.0 | 15.4 | 42.1 | 82.2 | 113.4 | 68.5 |
| 22.5 to 24.8 | 0.6 | 5.7 | 17.0 | 30.8 | 44.0 | 26.2 |
| 24.8 to 27.0 | 0.8 | 6.4 | 16.6 | 34.0 | 47.5 | 25.9 |
| 27.0 to 29.3 | 1.1 | 7.9 | 20.7 | 40.1 | 54.7 | 30.3 |
| 29.3 to 31.6 | 1.2 | 10.0 | 26.5 | 46.9 | 71.7 | 36.8 |
| 31.6 to 33.8 | 0.3 | 2.6 | 7.3 | 14.0 | 16.1 | 9.4 |
| 38.3 to 40.6 | 0.4 | 4.3 | 10.9 | 19.0 | 27.2 | 12.5 |
| 40.6 to 42.8 | 0.5 | 5.9 | 16.1 | 29.4 | 39.2 | 18.0 |
| 42.8 to 45.1 | 0.2 | 1.5 | 3.2 | 6.6 | 11.0 | 4.3 |
| 49.6 to 51.8 | 2.5 | 11.6 | 30.4 | 59.6 | 82.0 | 34.4 |
| 51.8 to 54.1 | 1.3 | 8.7 | 21.9 | 41.1 | 61.3 | 24.2 |
| 54.1 to 56.3 | 0.4 | 2.4 | 6.3 | 11.7 | 16.2 | 6.6 |
| 56.3 to 58.6 | 1.9 | 11.0 | 29.3 | 51.9 | 81.4 | 30.0 |
| 58.6 to 60.8 | 1.6 | 9.9 | 25.5 | 47.0 | 70.6 | 26.4 |
| 60.8 to 63.1 | 1.2 | 6.1 | 15.5 | 30.0 | 44.8 | 17.3 |
| 63.1 to 65.4 | 0.5 | 2.9 | 6.4 | 11.9 | 17.1 | 6.8 |
| 65.4 to 67.6 | 0.0 | 0.3 | 0.7 | 1.8 | 2.1 | 0.9 |
| 67.6 to 69.9 | 0.9 | 8.4 | 20.4 | 34.6 | 56.8 | 21.8 |
| 69.9 to 72.1 | 2.1 | 12.7 | 32.4 | 53.5 | 86.7 | 31.5 |
| 72.1 to 74.4 | 1.3 | 7.3 | 16.7 | 29.5 | 49.6 | 17.7 |
| 74.4 to 76.6 | 0.4 | 1.9 | 5.3 | 8.8 | 13.9 | 5.2 |
| 76.6 to 78.9 | 0.5 | 3.3 | 8.9 | 13.5 | 21.1 | 8.5 |
| 78.9 to 81.1 | 0.6 | 5.6 | 14.5 | 25.9 | 38.4 | 15.5 |
| 81.1 to 83.4 | 0.4 | 1.9 | 4.6 | 9.1 | 12.9 | 5.3 |
| 83.4 to 85.6 | 0.7 | 2.9 | 7.2 | 13.1 | 20.7 | 8.1 |
| 85.6 to 87.9 | 0.7 | 2.6 | 7.2 | 10.5 | 20.4 | 7.5 |

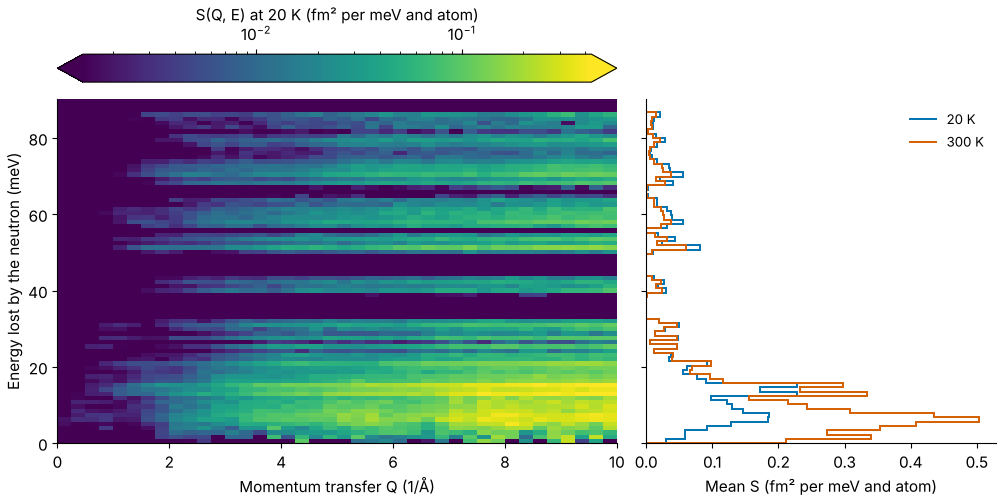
The coherent one-phonon scattering by a powder of S60 at 20 K (left, on a logarithmic scale), and its mean over Q from 2 to 10 1/Å at two temperatures (right). The speckle comes from sampling 100 vectors in each shell of Q.

These are the peaks of the mean spectrum at 20 K. A peak is a bin, 1.13 meV wide, that stands over three combined standard errors above the dip between it and any higher one. The search starts after the first bin that lies wholly above 0.1 THz, and at most the ten highest are listed.

| Energy (meV) | THz | S (fm² per meV and atom) | Standard error of S over ten batches of directions |
| --- | --- | --- | --- |
| 7.3 | 1.77 | 0.1855 | ±0.0057 |
| 13.0 | 3.13 | 0.2286 | ±0.0035 |
| 15.2 | 3.68 | 0.2279 | ±0.0038 |
| 20.8 | 5.04 | 0.0917 | ±0.0012 |
| 25.4 | 6.13 | 0.0470 | ±0.0012 |
| 27.6 | 6.68 | 0.0481 | ±0.0012 |
| 31.0 | 7.49 | 0.0498 | ±0.0021 |
| 51.3 | 12.40 | 0.0809 | ±0.0007 |
| 58.0 | 14.03 | 0.0553 | ±0.0010 |
| 70.4 | 17.03 | 0.0559 | ±0.0010 |

## Limits

The bars cover the sampling alone. Incoherent scattering, absorption, scattering by several phonons and the modes' widths are left out, as is which Q and E an instrument can reach. No separate long-range electric term is added to the phonons, so the splitting of longitudinal from transverse optical modes is missing at Γ and rough near it. The potential has no spins, and magnetic scattering is left out.
